# Bound pairs of defects: LiPa2Cr6CuO24, polymorph S134

The nominal charges in LiPa2Cr6CuO24 are Li +1, Pa +5, Cr +6, Cu +1 and O -2.

Defects of opposite charge attract, and two antisites that undo each other can sit side by side. So the cheapest neutral exchanges or pairs of vacancies were put in one cell and relaxed, the first on its chosen site and the second on the nearest site of its kind. A vacancy near its own interstitial wasn't tried. Such a pair may heal, but where it doesn't it can be much cheaper than the two apart. Such a cell is neutral, but its dipole still meets its images. That is taken away as for two point charges, of the size that the two have when apart, in the static permittivity, and half of it joins the error bar, taken at their nominal charges if those are larger.

The supercell of 68 atoms, the settings of VASP's r²SCAN+rVV10, the formation energy and the crystal's chemical potentials are those of the native point defects. There the perfect cell's energy was −934.8294 eV, and HSE06's band edges gave E_v = 2.707 eV and a gap of 1.37 eV.

## The Cu-on-Li antisite with the Li-on-Cu antisite

The two sites are 2.82 Å apart in the perfect crystal. VASP printed this energy after each step of the relaxation, in eV, and then these last iterations.

```
   1 F= -.93449152E+03 E0= -.93449152E+03  d E =-.767369E-28
   1 F= -.93341020E+03 E0= -.93341020E+03  d E =-.933410E+03
   2 F= -.93472402E+03 E0= -.93472402E+03  d E =-.934724E+03
   3 F= -.93460480E+03 E0= -.93460480E+03  d E =-.934605E+03
   4 F= -.93483800E+03 E0= -.93483800E+03  d E =-.934838E+03
   5 F= -.93474705E+03 E0= -.93474705E+03  d E =-.934747E+03
   6 F= -.93486603E+03 E0= -.93486603E+03  d E =-.934866E+03
   7 F= -.93485494E+03 E0= -.93485494E+03  d E =-.934855E+03
   8 F= -.93487054E+03 E0= -.93487054E+03  d E =-.934871E+03
   9 F= -.93485104E+03 E0= -.93485104E+03  d E =-.934851E+03
  10 F= -.93487158E+03 E0= -.93487158E+03  d E =-.934872E+03
  11 F= -.93484150E+03 E0= -.93484150E+03  d E =-.934841E+03
  12 F= -.93487774E+03 E0= -.93487774E+03  d E =-.934878E+03
  13 F= -.93487406E+03 E0= -.93487406E+03  d E =-.934874E+03
  14 F= -.93487985E+03 E0= -.93487985E+03  d E =-.934880E+03
  15 F= -.93487409E+03 E0= -.93487409E+03  d E =-.934874E+03
  16 F= -.93488060E+03 E0= -.93488060E+03  d E =-.934881E+03
  17 F= -.93487757E+03 E0= -.93487757E+03  d E =-.934878E+03
  18 F= -.93488089E+03 E0= -.93488089E+03  d E =-.934881E+03
   1 F= -.93487903E+03 E0= -.93487903E+03  d E =-.135043E-92

       N       E                     dE             d eps       ncg     rms          rms(c)
...
DAV:   6    -0.934880010716E+03    0.36114E-02   -0.69801E-02  1064   0.139E+00    0.539E-01
DAV:   7    -0.934880965831E+03   -0.95512E-03   -0.53086E-02  1008   0.129E+00    0.545E-01
DAV:   8    -0.934879201888E+03    0.17639E-02   -0.21079E-02   968   0.935E-01    0.255E-01
DAV:   9    -0.934879174269E+03    0.27619E-04   -0.54994E-03   864   0.361E-01    0.188E-01
DAV:  10    -0.934879071878E+03    0.10239E-03   -0.33257E-03   848   0.252E-01    0.108E-01
DAV:  11    -0.934879032842E+03    0.39035E-04   -0.77117E-04   456   0.164E-01
   1 F= -.93487903E+03 E0= -.93487903E+03  d E =-.135043E-92

  free  energy   TOTEN  =      -934.87903284 eV
  energy  without entropy=     -934.87903284  energy(sigma->0) =     -934.87903284
```

With the other k-point the same atoms gave this.

```
   1 F= -.93490649E+03 E0= -.93490649E+03  d E =-.199378E-11
```

Among the native defects, the two relaxed states gave these values.

| State | E_defect − E_perfect (eV) | Far atoms' constant (V) | E_corr (eV) | E_f against the pure elements, at E_F = 0 (eV) |
|---|---|---|---|---|
| Cu-on-Li antisite at 0 | −5.561 | 0.000 | 0.000 | 2.66 |
| Li-on-Cu antisite at 0 | 5.547 | 0.000 | 0.000 | −2.67 |

The pair's cell lies −934.8790 − (−934.8294) = −0.050 eV from the perfect one, and its largest force ended at 0.130 eV/Å. The relaxation and the second sampling of k took 27 min of wall time on 16 CPU cores. Far apart the two are cheapest at charges 0 and 0, where they cost (−5.561) + (0.000) + (5.547) + (0.000) = −0.015 eV, counting each one's difference and its correction. Their binding energy is −0.015 − (−0.050) = 0.03 ± 0.02 eV, where a positive value means that they attract. The error bar covers the k-points, the corrections and the three relaxations, and leaves out strain between images and the functional. An exchange adds and removes nothing, so the pair costs −0.05 eV under any conditions.

## The Cu-on-Pa antisite with the Pa-on-Cu antisite

The two sites are 5.38 Å apart in the perfect crystal. VASP printed this energy after each step of the relaxation, in eV, and then these last iterations.

```
   1 F= -.92730528E+03 E0= -.92730501E+03  d E =-.534193E-03
   1 F= -.93078621E+03 E0= -.93078621E+03  d E =-.930786E+03
   2 F= -.93107573E+03 E0= -.93107573E+03  d E =-.931076E+03
   3 F= -.93151323E+03 E0= -.93151323E+03  d E =-.931513E+03
   4 F= -.93065467E+03 E0= -.93064747E+03  d E =-.930655E+03
   5 F= -.93217989E+03 E0= -.93217743E+03  d E =-.932180E+03
   6 F= -.93190081E+03 E0= -.93190081E+03  d E =-.931901E+03
   7 F= -.93239795E+03 E0= -.93239795E+03  d E =-.932398E+03
   8 F= -.93222450E+03 E0= -.93222450E+03  d E =-.932225E+03
   9 F= -.93250521E+03 E0= -.93250521E+03  d E =-.932505E+03
  10 F= -.93255929E+03 E0= -.93255929E+03  d E =-.932559E+03
  11 F= -.93256318E+03 E0= -.93256318E+03  d E =-.932563E+03
  12 F= -.93258321E+03 E0= -.93258321E+03  d E =-.932583E+03
  13 F= -.93257508E+03 E0= -.93257508E+03  d E =-.932575E+03
  14 F= -.93260053E+03 E0= -.93260053E+03  d E =-.932601E+03
  15 F= -.93259530E+03 E0= -.93259530E+03  d E =-.932595E+03
  16 F= -.93261426E+03 E0= -.93261426E+03  d E =-.932614E+03
  17 F= -.93257122E+03 E0= -.93257122E+03  d E =-.932571E+03
  18 F= -.93264608E+03 E0= -.93264608E+03  d E =-.932646E+03
  19 F= -.93263101E+03 E0= -.93263101E+03  d E =-.932631E+03
  20 F= -.93265707E+03 E0= -.93265707E+03  d E =-.932657E+03
  21 F= -.93263861E+03 E0= -.93263861E+03  d E =-.932639E+03
  22 F= -.93266967E+03 E0= -.93266967E+03  d E =-.932670E+03
  23 F= -.93266048E+03 E0= -.93266048E+03  d E =-.932660E+03
  24 F= -.93268226E+03 E0= -.93268226E+03  d E =-.932682E+03
  25 F= -.93268065E+03 E0= -.93268065E+03  d E =-.932681E+03
  26 F= -.93269585E+03 E0= -.93269585E+03  d E =-.932696E+03
  27 F= -.93269473E+03 E0= -.93269473E+03  d E =-.932695E+03
  28 F= -.93270782E+03 E0= -.93270782E+03  d E =-.932708E+03
  29 F= -.93269993E+03 E0= -.93269993E+03  d E =-.932700E+03
  30 F= -.93271533E+03 E0= -.93271533E+03  d E =-.932715E+03
  31 F= -.93270543E+03 E0= -.93270543E+03  d E =-.932705E+03
  32 F= -.93272004E+03 E0= -.93272004E+03  d E =-.932720E+03
  33 F= -.93271537E+03 E0= -.93271537E+03  d E =-.932715E+03
  34 F= -.93272249E+03 E0= -.93272249E+03  d E =-.932722E+03
   1 F= -.93272048E+03 E0= -.93272048E+03  d E =-.162637E-61

       N       E                     dE             d eps       ncg     rms          rms(c)
...
DAV:   7    -0.932721739119E+03    0.20933E-02   -0.10519E-01  1008   0.162E+00    0.605E-01
DAV:   8    -0.932720445564E+03    0.12936E-02   -0.28847E-02  1016   0.926E-01    0.300E-01
DAV:   9    -0.932720727383E+03   -0.28182E-03   -0.96250E-03   984   0.356E-01    0.226E-01
DAV:  10    -0.932720539271E+03    0.18811E-03   -0.50177E-03   896   0.329E-01    0.147E-01
DAV:  11    -0.932720523715E+03    0.15556E-04   -0.18366E-03   728   0.165E-01    0.897E-02
DAV:  12    -0.932720476701E+03    0.47014E-04   -0.63150E-04   392   0.153E-01
   1 F= -.93272048E+03 E0= -.93272048E+03  d E =-.162637E-61

  free  energy   TOTEN  =      -932.72047670 eV
  energy  without entropy=     -932.72047670  energy(sigma->0) =     -932.72047670
```

With the other k-point the same atoms gave this.

```
   1 F= -.93273142E+03 E0= -.93273142E+03  d E =-.182888E-20
```

Among the native defects, the two relaxed states gave these values.

| State | E_defect − E_perfect (eV) | Far atoms' constant (V) | E_corr (eV) | E_f against the pure elements, at E_F = 0 (eV) |
|---|---|---|---|---|
| Cu-on-Pa antisite at −1 | 81.020 | 0.348 | 0.448 | 12.62 |
| Pa-on-Cu antisite at +1 | −78.925 | −0.363 | 0.464 | −9.61 |

The pair's cell lies −932.7205 − (−934.8294) = 2.109 eV from the perfect one, and its largest force ended at 0.184 eV/Å. The relaxation and the second sampling of k took 33 min of wall time on 16 CPU cores. Far apart the two are cheapest at charges −1 and +1, where they cost (81.020) + (0.448) + (−78.925) + (0.464) = 3.007 eV, counting each one's difference and its correction. Two such point charges attract by 0.173 eV among their images and by 0.124 eV alone, so +0.050 eV is added to the pair's cell. Their binding energy is 3.007 − (2.159) = 0.85 ± 0.43 eV, where a positive value means that they attract. The error bar covers the k-points, the corrections and the three relaxations, and leaves out strain between images and the functional. An exchange adds and removes nothing, so the pair costs 2.16 eV under any conditions.

## The Li-on-Pa antisite with the Pa-on-Li antisite

The two sites are 5.06 Å apart in the perfect crystal. VASP printed this energy after each step of the relaxation, in eV, and then these last iterations.

```
   1 F= -.92790366E+03 E0= -.92790366E+03  d E =-.121029E-14
   1 F= -.93085509E+03 E0= -.93085509E+03  d E =-.930855E+03
   2 F= -.93066916E+03 E0= -.93066916E+03  d E =-.930669E+03
   3 F= -.93158410E+03 E0= -.93158410E+03  d E =-.931584E+03
   4 F= -.93230349E+03 E0= -.93230349E+03  d E =-.932303E+03
   5 F= -.93153578E+03 E0= -.93153578E+03  d E =-.931536E+03
   6 F= -.93244309E+03 E0= -.93244309E+03  d E =-.932443E+03
   7 F= -.93239590E+03 E0= -.93239590E+03  d E =-.932396E+03
   8 F= -.93253933E+03 E0= -.93253933E+03  d E =-.932539E+03
   9 F= -.93253945E+03 E0= -.93253945E+03  d E =-.932539E+03
  10 F= -.93254994E+03 E0= -.93254994E+03  d E =-.932550E+03
  11 F= -.93254642E+03 E0= -.93254642E+03  d E =-.932546E+03
  12 F= -.93255099E+03 E0= -.93255099E+03  d E =-.932551E+03
  13 F= -.93256959E+03 E0= -.93256959E+03  d E =-.932570E+03
  14 F= -.93257119E+03 E0= -.93257119E+03  d E =-.932571E+03
  15 F= -.93256319E+03 E0= -.93256319E+03  d E =-.932563E+03
  16 F= -.93259548E+03 E0= -.93259548E+03  d E =-.932595E+03
  17 F= -.93259350E+03 E0= -.93259350E+03  d E =-.932593E+03
  18 F= -.93262032E+03 E0= -.93262032E+03  d E =-.932620E+03
  19 F= -.93260876E+03 E0= -.93260876E+03  d E =-.932609E+03
  20 F= -.93262737E+03 E0= -.93262737E+03  d E =-.932627E+03
  21 F= -.93261887E+03 E0= -.93261887E+03  d E =-.932619E+03
  22 F= -.93263403E+03 E0= -.93263403E+03  d E =-.932634E+03
  23 F= -.93262609E+03 E0= -.93262609E+03  d E =-.932626E+03
  24 F= -.93263768E+03 E0= -.93263768E+03  d E =-.932638E+03
  25 F= -.93262908E+03 E0= -.93262908E+03  d E =-.932629E+03
  26 F= -.93263999E+03 E0= -.93263999E+03  d E =-.932640E+03
  27 F= -.93263255E+03 E0= -.93263255E+03  d E =-.932633E+03
  28 F= -.93264070E+03 E0= -.93264070E+03  d E =-.932641E+03
  29 F= -.93263686E+03 E0= -.93263686E+03  d E =-.932637E+03
  30 F= -.93264124E+03 E0= -.93264124E+03  d E =-.932641E+03
   1 F= -.93263943E+03 E0= -.93263943E+03  d E =-.817104E-37

       N       E                     dE             d eps       ncg     rms          rms(c)
...
DAV:   6    -0.932639624240E+03   -0.76295E-03   -0.50752E-02  1096   0.916E-01    0.340E-01
DAV:   7    -0.932639709693E+03   -0.85453E-04   -0.20242E-02  1024   0.693E-01    0.271E-01
DAV:   8    -0.932639511439E+03    0.19825E-03   -0.68778E-03   920   0.541E-01    0.186E-01
DAV:   9    -0.932639397080E+03    0.11436E-03   -0.18800E-03   648   0.273E-01    0.148E-01
DAV:  10    -0.932639452082E+03   -0.55002E-04   -0.21885E-03   760   0.159E-01    0.117E-01
DAV:  11    -0.932639426958E+03    0.25124E-04   -0.30101E-04   352   0.105E-01
   1 F= -.93263943E+03 E0= -.93263943E+03  d E =-.817104E-37

  free  energy   TOTEN  =      -932.63942696 eV
  energy  without entropy=     -932.63942696  energy(sigma->0) =     -932.63942696
```

With the other k-point the same atoms gave this.

```
   1 F= -.93265584E+03 E0= -.93265584E+03  d E =-.309218E-57
```

Among the native defects, the two relaxed states gave these values.

| State | E_defect − E_perfect (eV) | Far atoms' constant (V) | E_corr (eV) | E_f against the pure elements, at E_F = 0 (eV) |
|---|---|---|---|---|
| Li-on-Pa antisite at −4 | 94.513 | 0.255 | 2.627 | 11.95 |
| Pa-on-Li antisite at +4 | −95.393 | −0.299 | 2.802 | −7.40 |

The pair's cell lies −932.6394 − (−934.8294) = 2.190 eV from the perfect one, and its largest force ended at 0.148 eV/Å. The relaxation and the second sampling of k took 34 min of wall time on 16 CPU cores. Far apart the two are cheapest at charges −4 and +4, where they cost (94.513) + (2.627) + (−95.393) + (2.802) = 4.548 eV, counting each one's difference and its correction. Two such point charges attract by 2.780 eV among their images and by 2.061 eV alone, so +0.720 eV is added to the pair's cell. Their binding energy is 4.548 − (2.910) = 1.64 ± 0.74 eV, where a positive value means that they attract. The error bar covers the k-points, the corrections and the three relaxations, and leaves out strain between images and the functional. An exchange adds and removes nothing, so the pair costs 2.91 eV under any conditions.

At the undoped crystal's Fermi level at 600 K a lone defect can take another charge. In their lowest charges there, the two cost 4.15 eV when O-rich and 4.07 eV when O-poor, so against those the neutral pair is bound by 1.25 and 1.16 eV. The set of rival phases may be incomplete, and further ones would move that Fermi level, so the binding at that level is in doubt. A charged pair wasn't tried, and could bind more.

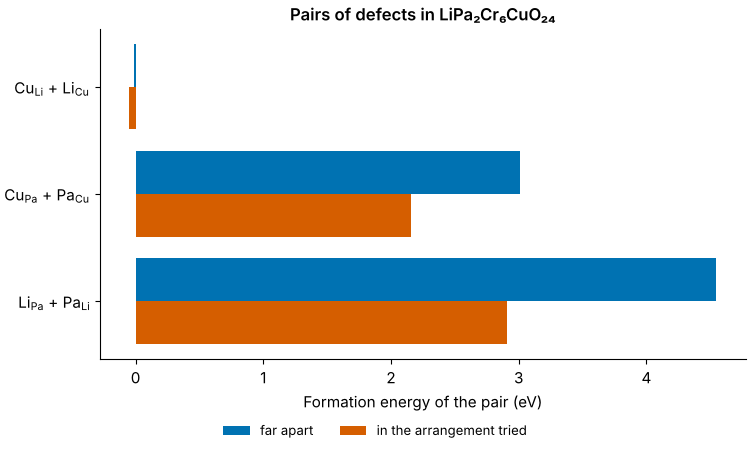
Each neutral pair's formation energy with its two defects far apart, and with the second on the nearest site of its kind to the first one's chosen site, which needn't be the closest pair in the crystal. The difference is their binding energy. A subscript is the site.

One arrangement of each pair was tried: the first defect on its chosen site, and the second on the nearest to that, which needn't be its own best. Another may bind more strongly.
